# The electronic structure of Sc2Ti3Si3H30, state by state (part 1 of 2)

The nominal charges in Sc2Ti3Si3H30 are Sc +3, Ti +4, Si +4 and H -1. A search with a learned interatomic potential found its low states, of which a few were chosen to stand for the rest. The states were relaxed in DFT (VASP 6.6.1, r²SCAN+rVV10, PAW, a cutoff of 600 eV, no spin-orbit coupling and no U), keeping their symmetry. They were picked by the potential's energies, as the lowest states of the close polymorphs and of some unlike ones, with samples of the orderings, so some low states are left out. The relaxations used a coarser k-mesh than the final energies and bands. A structure is given by its space group, its conventional cell in Å and degrees, and one atom of each site, with its Wyckoff position and fractional coordinates. Wave vectors and meshes refer to the primitive cell that was calculated, which isn't always the one printed. An atom's neighbours are those within 1.2 times the distance of its nearest, with each distance scaled by the two atoms' covalent radii, and any within the sum of those radii.

F1-1, one ordering of polymorph F1, has 38 atoms in the cell that was calculated.
Its relaxation, from the learned potential's structure, with the volume in Å³/atom, the pressure in GPa, the largest force in eV/Å and the energy in meV/atom above the last step's:
10.060 +0.32 0.308 -0.34
9.865 +0.67 0.300 -0.17
10.032 -0.13 0.060 -1.14
9.989 -0.12 0.026 -1.24
9.989 -0.08 0.205 +0.31
9.802 +0.26 0.205 +0.48
9.979 -0.07 0.050 +0.03
9.964 -0.12 0.018 0.00
Relaxed:
P1; a 4.576, b 5.459, c 16.822, α 88.3, β 82.7, γ 65.3
Sc 0.623 0.337 0.541
Sc 0.162 0.145 0.661
Ti 0.887 0.749 0.602
Ti 0.085 0.522 0.427
Ti 0.359 0.920 0.481
Si 0.249 0.505 0.923
Si 0.695 0.005 0.741
Si 0.571 0.621 0.350
H 0.181 0.472 0.191
H 0.734 0.849 0.815
H 0.257 0.458 0.631
H 0.183 0.841 0.391
H 0.330 0.208 0.762
H 0.742 0.647 0.513
H 0.783 0.457 0.632
H 0.003 0.027 0.230
H 0.830 0.049 0.239
H 0.514 0.844 0.091
H 0.214 0.669 0.995
H 0.925 0.265 0.079
H 0.065 0.801 0.693
H 0.511 0.023 0.568
H 0.841 0.205 0.763
H 0.895 0.192 0.047
H 0.344 0.630 0.851
H 0.943 0.420 0.335
H 0.571 0.802 0.692
H 0.310 0.421 0.156
H 0.220 0.647 0.513
H 0.023 0.023 0.568
H 0.544 0.749 0.270
H 0.937 0.490 0.916
H 0.696 0.841 0.391
H 0.647 0.841 0.113
H 0.996 0.223 0.451
H 0.449 0.223 0.451
H 0.412 0.419 0.335
H 0.502 0.228 0.930
Sc has 8 H at 1.97–2.14 Å; Ti has 8 H at 1.86–2.05 Å; Si has 4 or 5 H at 1.48–1.74 Å; H–H contacts of 0.74–0.75 Å.
By those neighbours, the Sc polyhedra share edges with one another and form chains; the Ti polyhedra share edges with one another and form sheets; no two Si share an anion. All the bonds between cations and anions together form isolated groups and sheets.

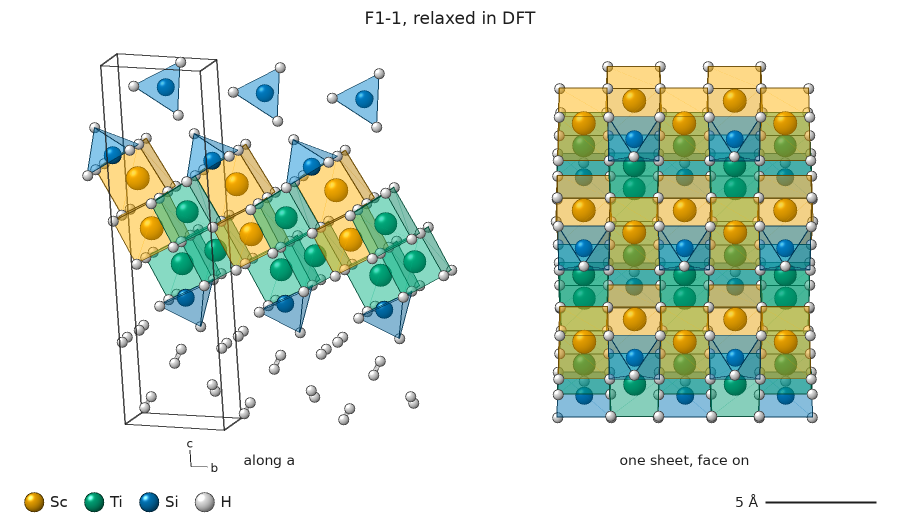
F1-1, relaxed in DFT, seen along a (left) and as one sheet, face on (right), with its conventional cell outlined. Polyhedra are drawn round Sc, Ti and Si.

Volume 9.96 Å³/atom. Energy 0.0 meV/atom above DFT's lowest, where the learned potential had 0.0 above its own lowest of these.
On the final k-mesh, 8×7×2, the largest force is 0.017 eV/Å.
It is a metal, with 0.108 states per eV and atom at the Fermi level, whose weight in the atoms' spheres is 78% Ti d and 15% Sc d.
The relaxation and the bands in r²SCAN+rVV10 took 7194 s on 16 CPU cores (Intel(R) Xeon(R) Processor).
The density of states per eV and atom, smeared by 0.1 eV, against the energy in eV from the Fermi level. An orbital's share counts only what lies in the atoms' spheres. Energies with no states are left out. Columns: total, H s, Si p, Sc d, Ti d.
-8.0: 0.11 0.04 0.01 0.00 0.00
-7.8: 0.15 0.06 0.01 0.00 0.00
-7.6: 0.17 0.06 0.01 0.00 0.00
-7.4: 0.21 0.08 0.01 0.00 0.00
-7.2: 0.26 0.10 0.01 0.00 0.01
-7.0: 0.28 0.12 0.01 0.00 0.01
-6.8: 0.34 0.15 0.02 0.00 0.01
-6.6: 0.40 0.19 0.02 0.00 0.01
-6.4: 0.32 0.16 0.01 0.00 0.01
-6.2: 0.23 0.09 0.01 0.00 0.01
-6.0: 0.13 0.04 0.01 0.00 0.01
-5.8: 0.18 0.05 0.01 0.00 0.01
-5.6: 0.36 0.11 0.02 0.01 0.03
-5.4: 0.36 0.11 0.02 0.01 0.03
-5.2: 0.24 0.08 0.02 0.01 0.01
-5.0: 0.38 0.12 0.05 0.00 0.01
-4.8: 0.48 0.15 0.06 0.01 0.02
-4.6: 0.33 0.11 0.04 0.01 0.01
-4.4: 0.19 0.06 0.02 0.00 0.01
-4.2: 0.08 0.03 0.01 0.00 0.01
-4.0: 0.06 0.02 0.00 0.00 0.01
-3.8: 0.11 0.03 0.00 0.01 0.01
-3.6: 0.09 0.03 0.00 0.00 0.01
-3.4: 0.08 0.03 0.00 0.01 0.01
-3.2: 0.06 0.02 0.00 0.00 0.01
-3.0: 0.02 0.01 0.00 0.00 0.00
-2.8: 0.04 0.01 0.00 0.00 0.01
-2.6: 0.05 0.01 0.00 0.00 0.01
-2.4: 0.06 0.01 0.00 0.00 0.01
-2.2: 0.06 0.01 0.00 0.01 0.01
-2.0: 0.09 0.01 0.00 0.01 0.02
-1.8: 0.08 0.01 0.00 0.01 0.02
-1.6: 0.12 0.01 0.00 0.01 0.04
-1.4: 0.13 0.01 0.00 0.01 0.04
-1.2: 0.11 0.01 0.00 0.01 0.04
-1.0: 0.09 0.01 0.00 0.01 0.03
-0.8: 0.09 0.00 0.00 0.01 0.04
-0.6: 0.06 0.00 0.00 0.01 0.02
-0.4: 0.06 0.00 0.00 0.00 0.03
-0.2: 0.09 0.00 0.00 0.01 0.04
0.0: 0.09 0.00 0.00 0.01 0.05
0.2: 0.19 0.00 0.00 0.02 0.10
0.4: 0.19 0.00 0.00 0.02 0.10
0.6: 0.18 0.00 0.00 0.03 0.08
0.8: 0.22 0.00 0.00 0.04 0.10
1.0: 0.19 0.00 0.00 0.03 0.09
1.2: 0.19 0.00 0.00 0.04 0.09
1.4: 0.31 0.00 0.00 0.05 0.15
1.6: 0.34 0.00 0.00 0.07 0.16
1.8: 0.26 0.00 0.00 0.07 0.11
2.0: 0.27 0.00 0.00 0.06 0.12
2.2: 0.20 0.00 0.00 0.04 0.09
2.4: 0.29 0.01 0.00 0.09 0.11
2.6: 0.27 0.01 0.00 0.08 0.10
2.8: 0.30 0.01 0.00 0.10 0.11
3.0: 0.30 0.01 0.00 0.09 0.10
3.2: 0.30 0.01 0.01 0.07 0.09
3.4: 0.33 0.02 0.01 0.06 0.10
3.6: 0.36 0.02 0.01 0.07 0.07
3.8: 0.34 0.02 0.01 0.06 0.05
4.0: 0.27 0.02 0.01 0.05 0.03
4.2: 0.31 0.02 0.01 0.04 0.03
4.4: 0.29 0.02 0.01 0.04 0.03
4.6: 0.33 0.02 0.01 0.04 0.04
4.8: 0.32 0.02 0.01 0.04 0.04
5.0: 0.35 0.03 0.01 0.05 0.04
5.2: 0.31 0.02 0.01 0.04 0.04
5.4: 0.32 0.03 0.01 0.04 0.04
5.6: 0.33 0.03 0.01 0.04 0.04
5.8: 0.34 0.03 0.01 0.04 0.04
6.0: 0.31 0.03 0.01 0.04 0.03
6.2: 0.29 0.02 0.01 0.02 0.02
6.4: 0.26 0.02 0.01 0.02 0.02
6.6: 0.25 0.02 0.01 0.02 0.02
6.8: 0.23 0.02 0.01 0.01 0.02
7.0: 0.26 0.02 0.01 0.02 0.02
7.2: 0.25 0.02 0.01 0.01 0.02
7.4: 0.26 0.02 0.01 0.01 0.02
7.6: 0.26 0.02 0.01 0.01 0.02

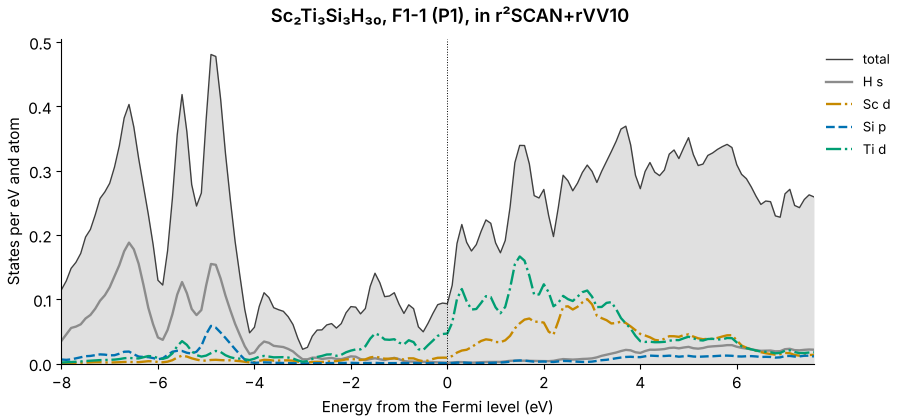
Density of states of F1-1, smeared by 0.1 eV. It is a metal. No bands along a path were calculated for this cell of 38 atoms.

F1-2, an ordering of polymorph F1, has 38 atoms in the cell that was calculated.
Its relaxation, from the learned potential's structure, with the volume in Å³/atom, the pressure in GPa, the largest force in eV/Å and the energy in meV/atom above the last step's:
10.088 +0.31 0.314 -0.28
9.893 +0.67 0.305 -0.13
10.035 -0.11 0.070 -1.08
9.988 -0.11 0.025 -1.19
9.988 -0.07 0.208 +0.35
9.800 +0.28 0.210 +0.53
9.979 -0.06 0.052 +0.05
9.964 -0.14 0.030 0.00
Relaxed:
P1; a 4.578, b 5.460, c 16.807, α 87.7, β 82.7, γ 65.3
Sc 0.632 0.310 0.548
Sc 0.090 0.507 0.427
Ti 0.897 0.725 0.608
Ti 0.173 0.121 0.661
Ti 0.366 0.900 0.486
Si 0.242 0.518 0.919
Si 0.689 0.019 0.738
Si 0.557 0.646 0.347
H 0.185 0.472 0.185
H 0.716 0.886 0.817
H 0.261 0.421 0.638
H 0.187 0.851 0.395
H 0.318 0.220 0.753
H 0.742 0.626 0.521
H 0.808 0.421 0.638
H 0.002 0.029 0.225
H 0.825 0.064 0.234
H 0.512 0.851 0.087
H 0.191 0.708 0.985
H 0.922 0.273 0.077
H 0.075 0.800 0.697
H 0.513 0.999 0.576
H 0.848 0.219 0.754
H 0.887 0.206 0.044
H 0.353 0.617 0.843
H 0.922 0.446 0.327
H 0.560 0.801 0.697
H 0.309 0.433 0.149
H 0.232 0.626 0.521
H 0.036 0.000 0.575
H 0.515 0.802 0.272
H 0.934 0.496 0.911
H 0.679 0.851 0.395
H 0.641 0.847 0.111
H 0.996 0.193 0.457
H 0.470 0.193 0.457
H 0.412 0.446 0.327
H 0.490 0.248 0.936
Sc has 8 H at 1.97–2.14 Å; Ti has 8 H at 1.86–2.04 Å; Si has 4 or 5 H at 1.48–1.74 Å; H–H contacts of 0.74–0.75 Å.
By those neighbours, the Sc polyhedra share edges with one another and form chains; the Ti polyhedra share edges with one another and form sheets; no two Si share an anion. All the bonds between cations and anions together form isolated groups and sheets.

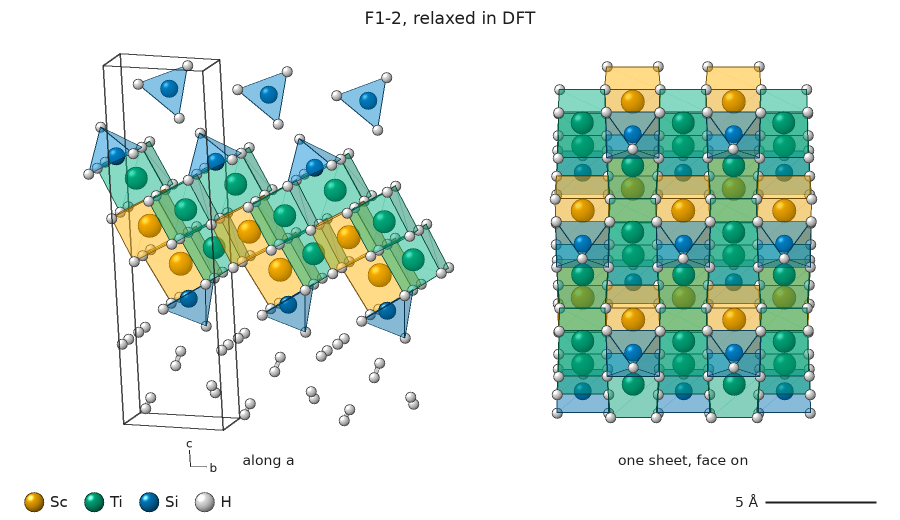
F1-2, relaxed in DFT, seen along a (left) and as one sheet, face on (right), with its conventional cell outlined. Polyhedra are drawn round Sc, Ti and Si.

Volume 9.96 Å³/atom. Energy +0.3 meV/atom above DFT's lowest, where the learned potential had +0.2 above its own lowest of these.
On the final k-mesh, 8×7×2, the largest force is 0.020 eV/Å.
It is a metal, with 0.108 states per eV and atom at the Fermi level, whose weight in the atoms' spheres is 79% Ti d and 15% Sc d.
The relaxation and the bands in r²SCAN+rVV10 took 6749 s on 16 CPU cores (AMD EPYC).
The density of states per eV and atom, smeared by 0.1 eV, against the energy in eV from the Fermi level. An orbital's share counts only what lies in the atoms' spheres. Energies with no states are left out. Columns: total, H s, Si p, Sc d, Ti d.
-8.0: 0.12 0.04 0.01 0.00 0.00
-7.8: 0.17 0.06 0.01 0.00 0.00
-7.6: 0.15 0.06 0.01 0.00 0.00
-7.4: 0.19 0.07 0.01 0.00 0.00
-7.2: 0.25 0.10 0.01 0.00 0.01
-7.0: 0.29 0.12 0.01 0.00 0.01
-6.8: 0.36 0.16 0.02 0.00 0.01
-6.6: 0.40 0.19 0.02 0.00 0.01
-6.4: 0.31 0.15 0.01 0.00 0.01
-6.2: 0.24 0.09 0.01 0.00 0.01
-6.0: 0.12 0.04 0.01 0.00 0.01
-5.8: 0.15 0.04 0.01 0.00 0.01
-5.6: 0.29 0.09 0.01 0.01 0.02
-5.4: 0.40 0.12 0.02 0.01 0.03
-5.2: 0.25 0.08 0.02 0.01 0.01
-5.0: 0.35 0.11 0.04 0.01 0.01
-4.8: 0.53 0.17 0.06 0.01 0.02
-4.6: 0.29 0.09 0.03 0.00 0.01
-4.4: 0.21 0.07 0.03 0.00 0.01
-4.2: 0.11 0.04 0.01 0.00 0.01
-4.0: 0.06 0.02 0.00 0.00 0.01
-3.8: 0.11 0.03 0.00 0.01 0.01
-3.6: 0.09 0.03 0.00 0.00 0.01
-3.4: 0.08 0.03 0.00 0.01 0.01
-3.2: 0.06 0.02 0.00 0.00 0.01
-3.0: 0.02 0.01 0.00 0.00 0.00
-2.8: 0.04 0.01 0.00 0.00 0.01
-2.6: 0.05 0.01 0.00 0.00 0.01
-2.4: 0.06 0.01 0.00 0.00 0.01
-2.2: 0.06 0.01 0.00 0.01 0.01
-2.0: 0.09 0.01 0.00 0.01 0.02
-1.8: 0.08 0.01 0.00 0.01 0.02
-1.6: 0.12 0.01 0.00 0.01 0.04
-1.4: 0.13 0.01 0.00 0.01 0.04
-1.2: 0.11 0.01 0.00 0.01 0.04
-1.0: 0.09 0.01 0.00 0.01 0.03
-0.8: 0.09 0.00 0.00 0.01 0.04
-0.6: 0.06 0.00 0.00 0.01 0.02
-0.4: 0.06 0.00 0.00 0.00 0.03
-0.2: 0.09 0.00 0.00 0.01 0.04
0.0: 0.09 0.00 0.00 0.01 0.05
0.2: 0.19 0.00 0.00 0.02 0.10
0.4: 0.19 0.00 0.00 0.02 0.10
0.6: 0.18 0.00 0.00 0.03 0.08
0.8: 0.22 0.00 0.00 0.04 0.10
1.0: 0.19 0.00 0.00 0.03 0.09
1.2: 0.19 0.00 0.00 0.04 0.09
1.4: 0.31 0.00 0.00 0.05 0.15
1.6: 0.33 0.00 0.00 0.07 0.16
1.8: 0.27 0.00 0.00 0.07 0.11
2.0: 0.27 0.00 0.00 0.06 0.12
2.2: 0.20 0.00 0.00 0.04 0.09
2.4: 0.29 0.01 0.00 0.09 0.10
2.6: 0.26 0.01 0.00 0.08 0.09
2.8: 0.30 0.01 0.00 0.10 0.11
3.0: 0.30 0.01 0.00 0.09 0.11
3.2: 0.29 0.01 0.00 0.07 0.09
3.4: 0.31 0.01 0.01 0.07 0.09
3.6: 0.29 0.02 0.01 0.05 0.06
3.8: 0.38 0.02 0.01 0.07 0.06
4.0: 0.34 0.02 0.01 0.05 0.04
4.2: 0.27 0.02 0.01 0.03 0.03
4.4: 0.30 0.02 0.01 0.04 0.03
4.6: 0.33 0.03 0.01 0.04 0.04
4.8: 0.33 0.03 0.01 0.04 0.04
5.0: 0.34 0.03 0.01 0.05 0.04
5.2: 0.32 0.02 0.01 0.04 0.04
5.4: 0.33 0.03 0.01 0.04 0.04
5.6: 0.33 0.03 0.01 0.04 0.04
5.8: 0.32 0.03 0.01 0.04 0.04
6.0: 0.30 0.03 0.01 0.04 0.03
6.2: 0.29 0.02 0.01 0.03 0.03
6.4: 0.29 0.02 0.01 0.02 0.02
6.6: 0.24 0.02 0.01 0.02 0.02
6.8: 0.23 0.02 0.01 0.01 0.02
7.0: 0.26 0.02 0.01 0.02 0.02
7.2: 0.25 0.02 0.01 0.01 0.02
7.4: 0.26 0.02 0.01 0.01 0.02

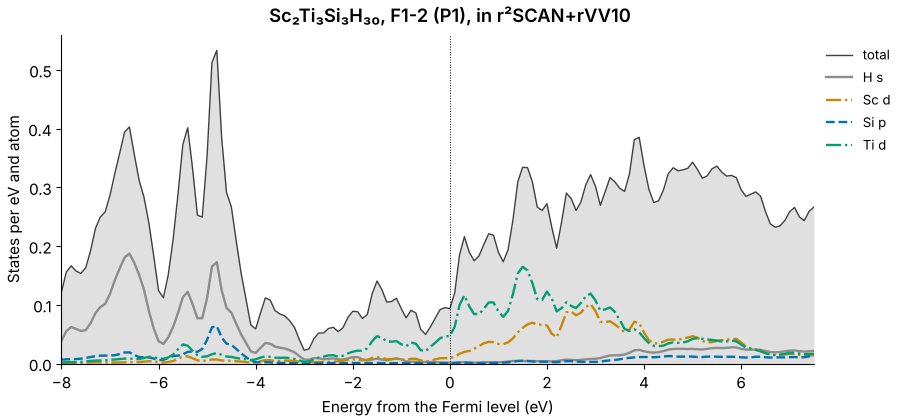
Density of states of F1-2, smeared by 0.1 eV. It is a metal. No bands along a path were calculated for this cell of 38 atoms.

F1-6, an ordering of polymorph F1, has 38 atoms in the cell that was calculated.
Its relaxation, from the learned potential's structure, with the volume in Å³/atom, the pressure in GPa, the largest force in eV/Å and the energy in meV/atom above the last step's:
10.068 +0.35 0.228 +0.13
9.881 +0.69 0.236 +0.33
10.047 -0.04 0.069 -0.61
9.991 -0.09 0.023 -0.68
9.957 -0.13 0.024 -0.73
9.912 -0.15 0.019 -0.76
9.912 -0.12 0.175 +0.14
9.727 +0.23 0.182 +0.29
9.915 -0.11 0.026 0.00
Relaxed:
P1; a 4.458, b 5.525, c 16.824, α 87.1, β 83.1, γ 66.3
Sc 0.913 0.698 0.611
Sc 0.106 0.479 0.428
Ti 0.650 0.280 0.546
Ti 0.179 0.119 0.661
Ti 0.380 0.879 0.486
Si 0.229 0.531 0.917
Si 0.683 0.038 0.742
Si 0.563 0.640 0.345
H 0.180 0.482 0.184
H 0.701 0.924 0.824
H 0.311 0.389 0.633
H 0.193 0.828 0.395
H 0.308 0.243 0.750
H 0.745 0.591 0.519
H 0.802 0.389 0.633
H 0.002 0.035 0.223
H 0.820 0.078 0.234
H 0.500 0.870 0.085
H 0.152 0.746 0.975
H 0.927 0.284 0.080
H 0.068 0.823 0.705
H 0.521 0.995 0.574
H 0.847 0.243 0.751
H 0.865 0.241 0.046
H 0.365 0.602 0.839
H 0.929 0.440 0.326
H 0.547 0.824 0.705
H 0.305 0.456 0.148
H 0.272 0.591 0.519
H 0.040 0.996 0.574
H 0.519 0.798 0.270
H 0.927 0.492 0.907
H 0.700 0.828 0.396
H 0.630 0.864 0.110
H 0.993 0.172 0.458
H 0.497 0.172 0.458
H 0.415 0.440 0.326
H 0.475 0.282 0.947
Sc has 8 H at 1.97–2.15 Å; Ti has 8 H at 1.83–1.98 Å; Si has 4 or 5 H at 1.48–1.71 Å; H–H contacts of 0.74–0.75 Å.
By those neighbours, the Sc polyhedra share edges with one another and form isolated groups; the Ti polyhedra share edges with one another and form sheets; no two Si share an anion. All the bonds between cations and anions together form isolated groups and sheets.

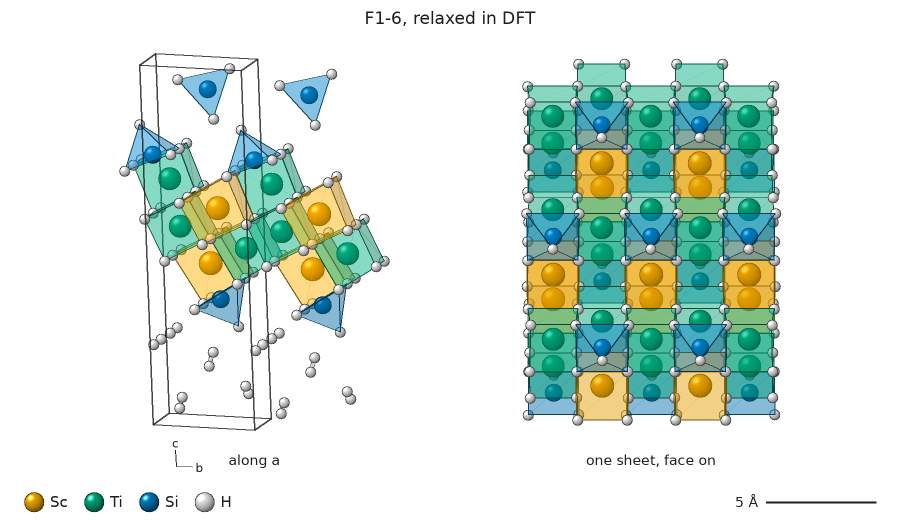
F1-6, relaxed in DFT, seen along a (left) and as one sheet, face on (right), with its conventional cell outlined. Polyhedra are drawn round Sc, Ti and Si.

F1-8, an ordering of polymorph F1, has 38 atoms in the cell that was calculated.
Its relaxation, from the learned potential's structure, with the volume in Å³/atom, the pressure in GPa, the largest force in eV/Å and the energy in meV/atom above the last step's:
10.085 +0.30 0.253 0.00
9.899 +0.63 0.262 +0.08
9.999 +0.01 0.063 -0.88
9.922 -0.10 0.063 -1.00
9.900 -0.16 0.073 -1.06
9.862 -0.18 0.044 -1.09
9.841 -0.17 0.049 -1.11
9.796 -0.10 0.032 -1.13
9.796 -0.07 0.117 +0.29
9.631 +0.28 0.155 +0.48
9.829 -0.12 0.114 +0.08
9.903 -0.23 0.158 +0.06
9.861 -0.14 0.026 0.00
Relaxed:
P1; a 4.482, b 5.548, c 16.596, α 87.2, β 82.7, γ 66.3
Sc 0.623 0.334 0.548
Sc 0.361 0.923 0.480
Ti 0.894 0.736 0.608
Ti 0.090 0.515 0.426
Ti 0.171 0.129 0.663
Si 0.238 0.517 0.918
Si 0.690 0.019 0.742
Si 0.587 0.598 0.345
H 0.178 0.476 0.186
H 0.713 0.890 0.822
H 0.258 0.432 0.641
H 0.201 0.812 0.383
H 0.315 0.215 0.757
H 0.756 0.633 0.517
H 0.803 0.432 0.641
H 0.007 0.024 0.225
H 0.831 0.049 0.237
H 0.502 0.865 0.083
H 0.178 0.719 0.980
H 0.917 0.281 0.082
H 0.072 0.810 0.699
H 0.517 0.017 0.576
H 0.856 0.214 0.757
H 0.869 0.227 0.048
H 0.362 0.598 0.839
H 0.963 0.399 0.334
H 0.555 0.810 0.699
H 0.307 0.437 0.151
H 0.221 0.633 0.517
H 0.019 0.018 0.576
H 0.567 0.716 0.262
H 0.928 0.488 0.910
H 0.723 0.812 0.383
H 0.632 0.852 0.109
H 0.975 0.236 0.452
H 0.460 0.236 0.452
H 0.419 0.399 0.334
H 0.484 0.261 0.942
Sc has 8 H at 1.98–2.06 Å; Ti has 8 H at 1.84–2.04 Å; Si has 4 or 5 H at 1.48–1.72 Å; H–H contacts of 0.74 Å.
By those neighbours, the Sc polyhedra share edges with one another and form sheets; the Ti polyhedra share edges with one another and form sheets; no two Si share an anion. All the bonds between cations and anions together form isolated groups and sheets.

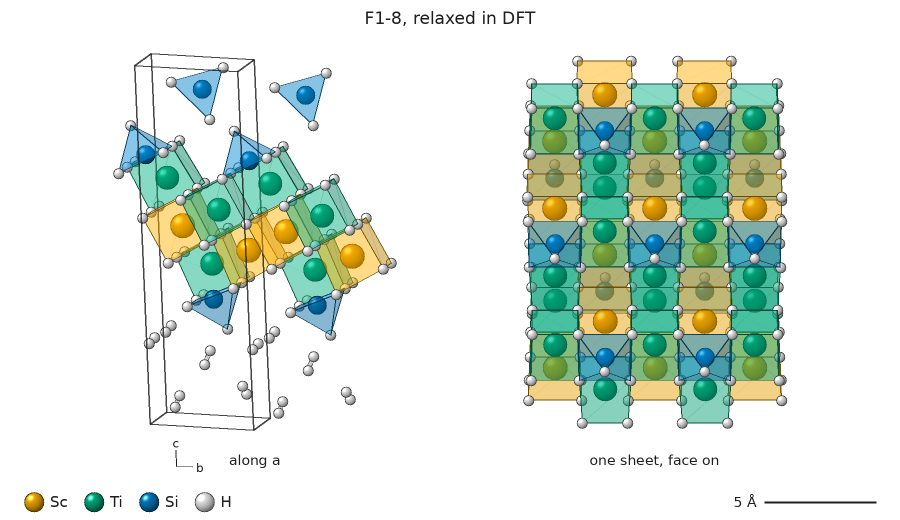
F1-8, relaxed in DFT, seen along a (left) and as one sheet, face on (right), with its conventional cell outlined. Polyhedra are drawn round Sc, Ti and Si.

Volume 9.86 Å³/atom. Energy +6.4 meV/atom above DFT's lowest, where the learned potential had +5.2 above its own lowest of these.
On the final k-mesh, 8×7×2, the largest force is 0.028 eV/Å.
It is a metal, with 0.129 states per eV and atom at the Fermi level, whose weight in the atoms' spheres is 81% Ti d and 13% Sc d.
The relaxation and the bands in r²SCAN+rVV10 took 6716 s on 16 CPU cores (AMD EPYC).
The density of states per eV and atom, smeared by 0.1 eV, against the energy in eV from the Fermi level. An orbital's share counts only what lies in the atoms' spheres. Energies with no states are left out. Columns: total, H s, Si p, Sc d, Ti d.
-8.0: 0.07 0.02 0.00 0.00 0.00
-7.8: 0.10 0.04 0.00 0.00 0.00
-7.6: 0.20 0.07 0.01 0.00 0.00
-7.4: 0.14 0.05 0.01 0.00 0.00
-7.2: 0.23 0.08 0.01 0.00 0.00
-7.0: 0.30 0.11 0.02 0.00 0.01
-6.8: 0.29 0.13 0.01 0.00 0.01
-6.6: 0.36 0.16 0.02 0.00 0.01
-6.4: 0.37 0.18 0.02 0.00 0.01
-6.2: 0.25 0.12 0.01 0.00 0.01
-6.0: 0.19 0.06 0.01 0.00 0.01
-5.8: 0.18 0.06 0.01 0.01 0.01
-5.6: 0.31 0.09 0.01 0.01 0.02
-5.4: 0.32 0.10 0.02 0.01 0.02
-5.2: 0.30 0.09 0.02 0.01 0.02
-5.0: 0.24 0.08 0.02 0.00 0.01
-4.8: 0.43 0.14 0.05 0.01 0.01
-4.6: 0.46 0.15 0.05 0.01 0.02
-4.4: 0.27 0.09 0.03 0.00 0.02
-4.2: 0.14 0.05 0.01 0.00 0.01
-4.0: 0.10 0.03 0.01 0.00 0.01
-3.8: 0.09 0.03 0.00 0.00 0.01
-3.6: 0.06 0.02 0.00 0.00 0.01
-3.4: 0.06 0.02 0.00 0.00 0.01
-3.2: 0.07 0.02 0.00 0.00 0.01
-3.0: 0.06 0.02 0.00 0.00 0.01
-2.8: 0.04 0.01 0.00 0.00 0.01
-2.6: 0.05 0.01 0.00 0.00 0.01
-2.4: 0.08 0.01 0.00 0.00 0.02
-2.2: 0.07 0.01 0.00 0.00 0.02
-2.0: 0.06 0.01 0.00 0.00 0.01
-1.8: 0.06 0.01 0.00 0.00 0.02
-1.6: 0.09 0.01 0.00 0.01 0.03
-1.4: 0.13 0.01 0.00 0.01 0.04
-1.2: 0.11 0.01 0.00 0.01 0.04
-1.0: 0.09 0.01 0.00 0.01 0.03
-0.8: 0.11 0.00 0.00 0.01 0.04
-0.6: 0.08 0.00 0.00 0.01 0.03
-0.4: 0.08 0.00 0.00 0.01 0.03
-0.2: 0.09 0.00 0.00 0.01 0.04
0.0: 0.12 0.00 0.00 0.01 0.06
0.2: 0.18 0.00 0.00 0.01 0.10
0.4: 0.15 0.00 0.00 0.01 0.08
0.6: 0.19 0.00 0.00 0.02 0.10
0.8: 0.21 0.00 0.00 0.03 0.11
1.0: 0.19 0.00 0.00 0.03 0.10
1.2: 0.17 0.00 0.00 0.03 0.08
1.4: 0.20 0.00 0.00 0.04 0.09
1.6: 0.27 0.00 0.00 0.05 0.13
1.8: 0.31 0.01 0.00 0.07 0.13
2.0: 0.25 0.01 0.00 0.06 0.10
2.2: 0.31 0.01 0.00 0.07 0.14
2.4: 0.25 0.01 0.00 0.06 0.11
2.6: 0.27 0.01 0.00 0.08 0.10
2.8: 0.22 0.01 0.00 0.06 0.08
3.0: 0.32 0.01 0.00 0.09 0.12
3.2: 0.33 0.01 0.00 0.10 0.11
3.4: 0.30 0.01 0.00 0.08 0.08
3.6: 0.35 0.02 0.01 0.07 0.08
3.8: 0.33 0.02 0.01 0.06 0.06
4.0: 0.31 0.02 0.01 0.05 0.05
4.2: 0.30 0.02 0.01 0.04 0.03
4.4: 0.29 0.02 0.01 0.03 0.03
4.6: 0.32 0.02 0.01 0.04 0.03
4.8: 0.32 0.02 0.01 0.04 0.03
5.0: 0.32 0.02 0.01 0.04 0.03
5.2: 0.30 0.02 0.01 0.05 0.03
5.4: 0.32 0.02 0.01 0.05 0.03
5.6: 0.33 0.03 0.01 0.05 0.03
5.8: 0.33 0.03 0.01 0.05 0.03
6.0: 0.31 0.03 0.01 0.04 0.03
6.2: 0.29 0.02 0.01 0.03 0.03
6.4: 0.28 0.02 0.01 0.03 0.02
6.6: 0.27 0.02 0.01 0.02 0.02
6.8: 0.25 0.02 0.01 0.02 0.02
7.0: 0.23 0.02 0.01 0.02 0.02
7.2: 0.27 0.02 0.01 0.02 0.02
7.4: 0.25 0.02 0.01 0.01 0.02
7.6: 0.26 0.02 0.01 0.01 0.02

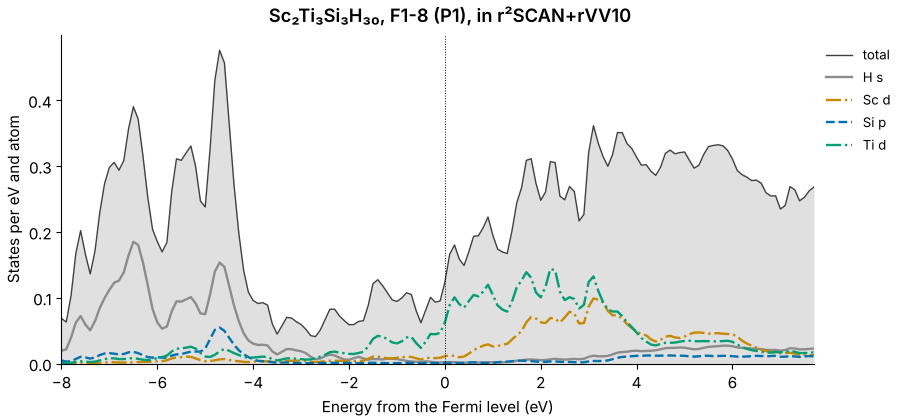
Density of states of F1-8, smeared by 0.1 eV. It is a metal. No bands along a path were calculated for this cell of 38 atoms.

F1-SQS, a special quasirandom structure of polymorph F1, has 38 atoms in the cell that was calculated.
Its relaxation, from the learned potential's structure, with the volume in Å³/atom, the pressure in GPa, the largest force in eV/Å and the energy in meV/atom above the last step's:
10.065 +0.30 0.224 +0.26
9.876 +0.63 0.230 +0.38
9.999 -0.08 0.046 -0.40
9.944 -0.10 0.030 -0.45
9.906 -0.13 0.023 -0.50
9.906 -0.10 0.230 +0.21
9.709 +0.25 0.286 +0.45
9.879 0.00 0.088 +0.05
9.944 -0.21 0.070 +0.04
9.910 -0.14 0.014 0.00
Relaxed:
P1; a 4.474, b 5.487, c 16.914, α 87.5, β 82.9, γ 66.1
Sc 0.096 0.499 0.429
Sc 0.367 0.903 0.487
Ti 0.632 0.314 0.550
Ti 0.902 0.717 0.610
Ti 0.168 0.132 0.662
Si 0.237 0.523 0.917
Si 0.686 0.026 0.741
Si 0.577 0.617 0.344
H 0.179 0.472 0.184
H 0.711 0.896 0.820
H 0.278 0.423 0.638
H 0.203 0.822 0.387
H 0.311 0.230 0.754
H 0.749 0.607 0.525
H 0.792 0.423 0.638
H 0.009 0.025 0.220
H 0.829 0.065 0.232
H 0.507 0.861 0.084
H 0.177 0.728 0.978
H 0.929 0.278 0.078
H 0.070 0.815 0.699
H 0.524 0.013 0.579
H 0.846 0.229 0.754
H 0.869 0.233 0.044
H 0.360 0.604 0.839
H 0.945 0.410 0.330
H 0.552 0.816 0.698
H 0.311 0.447 0.150
H 0.244 0.606 0.525
H 0.011 0.013 0.579
H 0.545 0.754 0.266
H 0.927 0.494 0.909
H 0.706 0.822 0.387
H 0.635 0.858 0.108
H 0.961 0.207 0.462
H 0.491 0.208 0.462
H 0.428 0.410 0.330
H 0.485 0.264 0.941
Sc has 8 H at 1.97–2.09 Å; Ti has 8 H at 1.87–2.02 Å; Si has 4 or 5 H at 1.48–1.72 Å; H–H contacts of 0.74–0.75 Å.
By those neighbours, the Sc polyhedra share edges with one another and form sheets; the Ti polyhedra share edges with one another and form sheets; no two Si share an anion. All the bonds between cations and anions together form isolated groups and sheets.

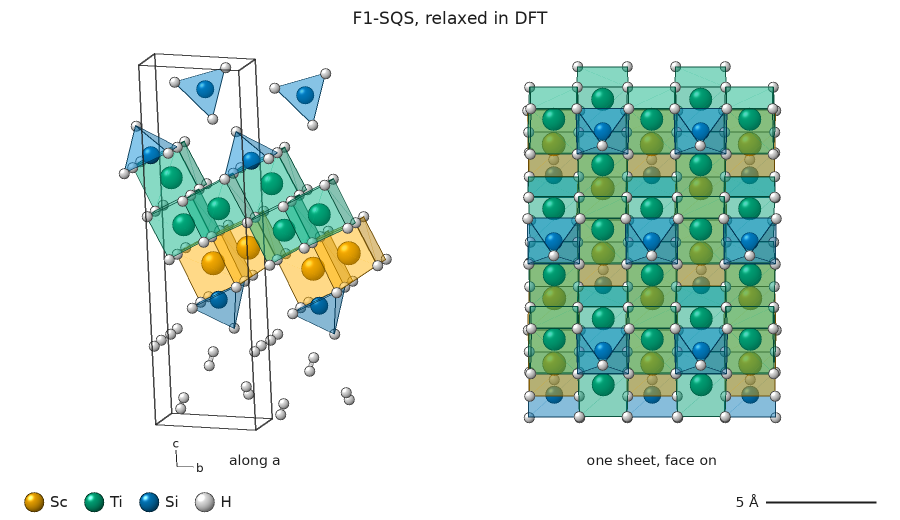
F1-SQS, relaxed in DFT, seen along a (left) and as one sheet, face on (right), with its conventional cell outlined. Polyhedra are drawn round Sc, Ti and Si.

F2-1, one ordering of polymorph F2, has 38 atoms in the cell that was calculated.
Its relaxation, from the learned potential's structure, with the volume in Å³/atom, the pressure in GPa, the largest force in eV/Å and the energy in meV/atom above the last step's:
10.167 +0.32 0.307 -0.34
9.967 +0.67 0.294 -0.14
10.140 -0.10 0.059 -1.13
10.113 -0.13 0.021 -1.22
10.113 -0.09 0.208 +0.32
9.916 +0.27 0.212 +0.53
10.115 -0.05 0.074 +0.05
10.131 -0.15 0.038 0.00
Relaxed:
P1; a 4.577, b 5.457, c 17.092, α 88.2, β 83.3, γ 65.2
Sc 0.479 0.677 0.461
Sc 0.932 0.872 0.342
Ti 0.210 0.266 0.401
Ti 0.024 0.488 0.572
Ti 0.745 0.092 0.520
Si 0.752 0.333 0.070
Si 0.397 0.012 0.264
Si 0.542 0.388 0.649
H 0.924 0.577 0.810
H 0.349 0.171 0.190
H 0.314 0.558 0.371
H 0.413 0.168 0.608
H 0.251 0.811 0.243
H 0.883 0.366 0.488
H 0.839 0.558 0.371
H 0.283 0.943 0.770
H 0.118 0.980 0.758
H 0.465 0.207 0.891
H 0.909 0.397 0.996
H 0.181 0.727 0.947
H 0.521 0.216 0.311
H 0.077 0.992 0.434
H 0.761 0.811 0.243
H 0.247 0.820 0.928
H 0.719 0.525 0.134
H 0.700 0.589 0.663
H 0.028 0.216 0.311
H 0.825 0.523 0.836
H 0.361 0.366 0.488
H 0.589 0.992 0.434
H 0.573 0.258 0.727
H 0.951 0.054 0.094
H 0.926 0.169 0.608
H 0.631 0.096 0.888
H 0.658 0.788 0.549
H 0.111 0.788 0.549
H 0.170 0.589 0.663
H 0.427 0.359 0.057
Sc has 8 H at 1.97–2.14 Å; Ti has 8 H at 1.86–2.04 Å; Si has 4 or 5 H at 1.48–1.74 Å; H–H contacts of 0.74–0.75 Å.
By those neighbours, the Sc polyhedra share edges with one another and form chains; the Ti polyhedra share edges with one another and form sheets; no two Si share an anion. All the bonds between cations and anions together form isolated groups and sheets.

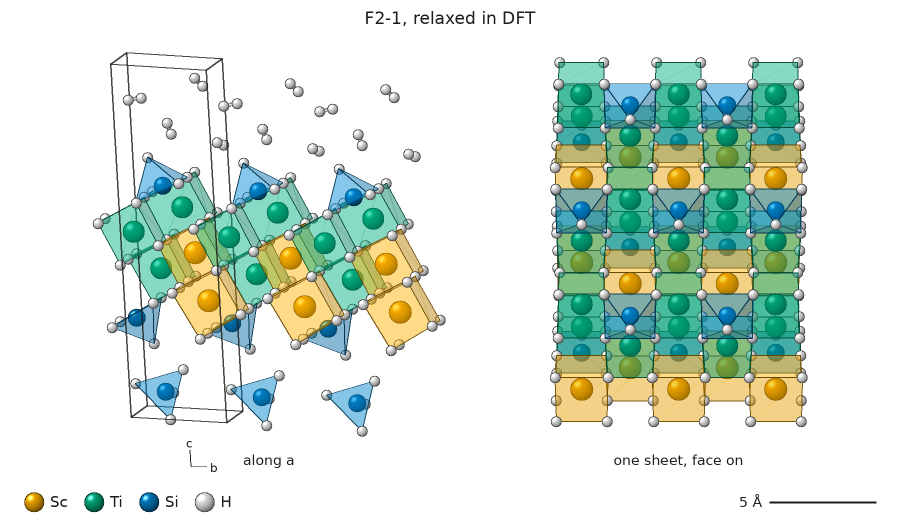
F2-1, relaxed in DFT, seen along a (left) and as one sheet, face on (right), with its conventional cell outlined. Polyhedra are drawn round Sc, Ti and Si.

Volume 10.13 Å³/atom. Energy +0.4 meV/atom above DFT's lowest, where the learned potential had +0.2 above its own lowest of these.
On the final k-mesh, 8×7×2, the largest force is 0.036 eV/Å.
It is a metal, with 0.108 states per eV and atom at the Fermi level, whose weight in the atoms' spheres is 79% Ti d and 15% Sc d.
The relaxation and the bands in r²SCAN+rVV10 took 6806 s on 16 CPU cores (AMD EPYC).
The density of states per eV and atom, smeared by 0.1 eV, against the energy in eV from the Fermi level. An orbital's share counts only what lies in the atoms' spheres. Energies with no states are left out. Columns: total, H s, Si p, Sc d, Ti d.
-8.0: 0.13 0.04 0.01 0.00 0.00
-7.8: 0.15 0.06 0.01 0.00 0.00
-7.6: 0.17 0.06 0.01 0.00 0.00
-7.4: 0.21 0.08 0.01 0.00 0.00
-7.2: 0.27 0.11 0.01 0.00 0.01
-7.0: 0.30 0.13 0.01 0.00 0.01
-6.8: 0.36 0.17 0.02 0.00 0.01
-6.6: 0.40 0.19 0.02 0.00 0.01
-6.4: 0.28 0.13 0.01 0.00 0.01
-6.2: 0.20 0.07 0.01 0.00 0.01
-6.0: 0.12 0.04 0.01 0.00 0.01
-5.8: 0.16 0.05 0.01 0.00 0.01
-5.6: 0.34 0.10 0.02 0.01 0.03
-5.4: 0.39 0.12 0.02 0.01 0.03
-5.2: 0.26 0.08 0.02 0.01 0.01
-5.0: 0.41 0.13 0.05 0.00 0.01
-4.8: 0.51 0.16 0.06 0.01 0.02
-4.6: 0.29 0.09 0.03 0.01 0.01
-4.4: 0.18 0.06 0.02 0.00 0.01
-4.2: 0.07 0.02 0.00 0.00 0.01
-4.0: 0.06 0.02 0.00 0.00 0.01
-3.8: 0.11 0.03 0.00 0.01 0.01
-3.6: 0.09 0.03 0.00 0.00 0.01
-3.4: 0.08 0.03 0.00 0.01 0.01
-3.2: 0.06 0.02 0.00 0.00 0.01
-3.0: 0.02 0.01 0.00 0.00 0.00
-2.8: 0.04 0.01 0.00 0.00 0.01
-2.6: 0.05 0.01 0.00 0.00 0.01
-2.4: 0.06 0.01 0.00 0.00 0.01
-2.2: 0.06 0.01 0.00 0.01 0.01
-2.0: 0.09 0.01 0.00 0.01 0.02
-1.8: 0.08 0.01 0.00 0.01 0.02
-1.6: 0.12 0.01 0.00 0.01 0.04
-1.4: 0.13 0.01 0.00 0.01 0.04
-1.2: 0.10 0.01 0.00 0.01 0.04
-1.0: 0.09 0.01 0.00 0.01 0.03
-0.8: 0.09 0.00 0.00 0.01 0.04
-0.6: 0.06 0.00 0.00 0.01 0.02
-0.4: 0.06 0.00 0.00 0.00 0.03
-0.2: 0.09 0.00 0.00 0.01 0.04
0.0: 0.09 0.00 0.00 0.01 0.05
0.2: 0.19 0.00 0.00 0.02 0.10
0.4: 0.19 0.00 0.00 0.02 0.10
0.6: 0.18 0.00 0.00 0.03 0.08
0.8: 0.22 0.00 0.00 0.04 0.10
1.0: 0.19 0.00 0.00 0.03 0.09
1.2: 0.19 0.00 0.00 0.04 0.09
1.4: 0.32 0.00 0.00 0.05 0.16
1.6: 0.34 0.00 0.00 0.07 0.16
1.8: 0.26 0.00 0.00 0.06 0.11
2.0: 0.27 0.00 0.00 0.06 0.12
2.2: 0.19 0.00 0.00 0.04 0.09
2.4: 0.29 0.01 0.00 0.09 0.11
2.6: 0.27 0.01 0.00 0.09 0.10
2.8: 0.30 0.01 0.00 0.09 0.11
3.0: 0.28 0.01 0.00 0.09 0.10
3.2: 0.30 0.01 0.00 0.07 0.09
3.4: 0.37 0.02 0.01 0.07 0.10
3.6: 0.37 0.02 0.01 0.06 0.07
3.8: 0.36 0.02 0.01 0.05 0.05
4.0: 0.28 0.02 0.01 0.04 0.04
4.2: 0.31 0.02 0.01 0.04 0.04
4.4: 0.31 0.02 0.01 0.04 0.03
4.6: 0.35 0.03 0.01 0.05 0.03
4.8: 0.36 0.03 0.01 0.05 0.04
5.0: 0.32 0.02 0.01 0.04 0.04
5.2: 0.29 0.02 0.01 0.04 0.03
5.4: 0.32 0.02 0.01 0.04 0.04
5.6: 0.34 0.03 0.01 0.04 0.04
5.8: 0.36 0.03 0.01 0.04 0.04
6.0: 0.32 0.03 0.01 0.03 0.03
6.2: 0.25 0.02 0.01 0.02 0.02
6.4: 0.25 0.02 0.01 0.02 0.02
6.6: 0.24 0.02 0.01 0.01 0.02
6.8: 0.22 0.02 0.01 0.01 0.01
7.0: 0.28 0.02 0.01 0.02 0.02
7.2: 0.27 0.02 0.01 0.02 0.02
7.4: 0.26 0.02 0.01 0.01 0.02

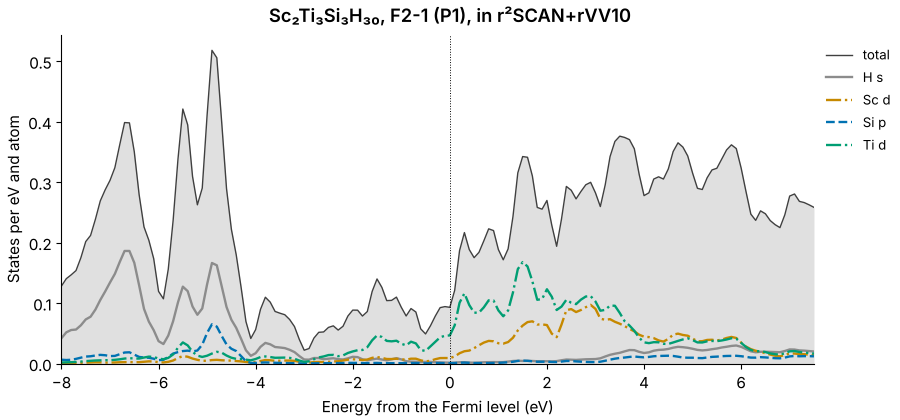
Density of states of F2-1, smeared by 0.1 eV. It is a metal. No bands along a path were calculated for this cell of 38 atoms.

F2-6, an ordering of polymorph F2, has 38 atoms in the cell that was calculated.
Its relaxation, from the learned potential's structure, with the volume in Å³/atom, the pressure in GPa, the largest force in eV/Å and the energy in meV/atom above the last step's:
10.221 +0.39 0.310 +1.58
10.036 +0.71 0.339 +1.85
10.169 +0.37 0.194 +0.80
10.241 -0.41 0.220 +0.70
10.106 -0.11 0.129 +0.32
10.096 -0.06 0.069 +0.25
10.077 -0.13 0.065 +0.18
10.046 -0.25 0.096 +0.12
9.999 -0.27 0.317 +0.12
9.976 -0.11 0.049 +0.08
9.922 -0.19 0.216 +0.09
9.988 -0.14 0.070 +0.04
9.976 -0.22 0.154 +0.03
9.981 -0.15 0.057 0.00
9.953 -0.23 0.192 +0.05
9.981 -0.15 0.111 +0.13
9.788 +0.20 0.122 +0.28
9.981 -0.17 0.142 +0.10
9.987 -0.14 0.253 +0.33
9.968 -0.12 0.057 +0.02
9.987 -0.17 0.040 +0.01
10.007 -0.19 0.024 0.00
Relaxed:
P1; a 4.394, b 5.644, c 16.752, α 88.1, β 83.5, γ 67.1
Sc 0.209 0.277 0.392
Sc 0.745 0.092 0.520
Ti 0.477 0.684 0.456
Ti 0.011 0.516 0.571
Ti 0.944 0.853 0.340
Si 0.740 0.338 0.076
Si 0.440 0.930 0.258
Si 0.515 0.437 0.653
H 0.926 0.591 0.815
H 0.420 0.040 0.176
H 0.322 0.581 0.367
H 0.372 0.230 0.615
H 0.270 0.731 0.249
H 0.857 0.396 0.485
H 0.813 0.582 0.367
H 0.271 0.970 0.774
H 0.105 0.006 0.760
H 0.466 0.204 0.906
H 0.854 0.475 0.010
H 0.183 0.709 0.941
H 0.582 0.139 0.296
H 0.098 0.973 0.427
H 0.815 0.732 0.249
H 0.279 0.785 0.923
H 0.785 0.428 0.155
H 0.684 0.636 0.662
H 0.055 0.139 0.296
H 0.819 0.529 0.836
H 0.361 0.396 0.485
H 0.593 0.973 0.427
H 0.535 0.326 0.735
H 0.937 0.057 0.068
H 0.900 0.229 0.615
H 0.635 0.099 0.902
H 0.632 0.788 0.545
H 0.141 0.787 0.545
H 0.140 0.637 0.662
H 0.384 0.394 0.073
Sc has 8 H at 1.99–2.09 Å; Ti has 8 H at 1.86–1.97 Å; Si has 4 or 5 H at 1.48–1.71 Å; H–H contacts of 0.74–0.75 Å.
By those neighbours, the Sc polyhedra share edges with one another and form chains; the Ti polyhedra share edges with one another and form chains; no two Si share an anion. All the bonds between cations and anions together form isolated groups and sheets.

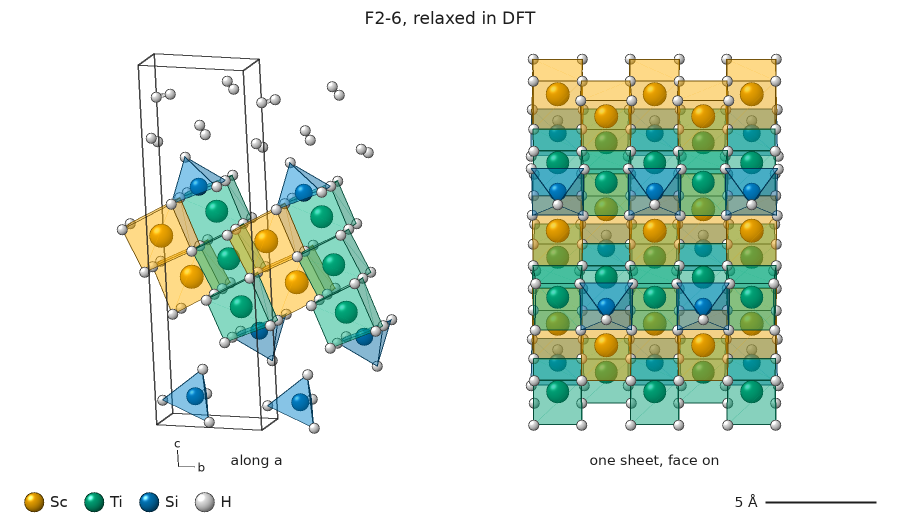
F2-6, relaxed in DFT, seen along a (left) and as one sheet, face on (right), with its conventional cell outlined. Polyhedra are drawn round Sc, Ti and Si.

Volume 10.01 Å³/atom. Energy +3.0 meV/atom above DFT's lowest, where the learned potential had +2.8 above its own lowest of these.
On the final k-mesh, 8×7×2, the largest force is 0.028 eV/Å.
It is a metal, with 0.105 states per eV and atom at the Fermi level, whose weight in the atoms' spheres is 81% Ti d and 13% Sc d.
The relaxation and the bands in r²SCAN+rVV10 took 7824 s on 16 CPU cores (AMD EPYC).
The density of states per eV and atom, smeared by 0.1 eV, against the energy in eV from the Fermi level. An orbital's share counts only what lies in the atoms' spheres. Energies with no states are left out. Columns: total, H s, Si p, Sc d, Ti d.
-8.0: 0.11 0.04 0.00 0.00 0.00
-7.8: 0.14 0.05 0.00 0.00 0.00
-7.6: 0.18 0.06 0.01 0.00 0.00
-7.4: 0.22 0.08 0.01 0.00 0.00
-7.2: 0.33 0.13 0.02 0.00 0.01
-7.0: 0.32 0.14 0.02 0.00 0.01
-6.8: 0.34 0.17 0.01 0.00 0.00
-6.6: 0.32 0.16 0.01 0.00 0.01
-6.4: 0.26 0.11 0.02 0.00 0.01
-6.2: 0.15 0.05 0.01 0.00 0.01
-6.0: 0.19 0.06 0.01 0.00 0.01
-5.8: 0.22 0.07 0.01 0.01 0.01
-5.6: 0.30 0.09 0.01 0.01 0.03
-5.4: 0.31 0.10 0.02 0.01 0.02
-5.2: 0.34 0.11 0.03 0.01 0.02
-5.0: 0.40 0.13 0.05 0.00 0.02
-4.8: 0.41 0.13 0.05 0.00 0.02
-4.6: 0.27 0.09 0.02 0.00 0.02
-4.4: 0.24 0.08 0.02 0.00 0.02
-4.2: 0.21 0.07 0.02 0.01 0.02
-4.0: 0.05 0.02 0.00 0.00 0.00
-3.8: 0.03 0.01 0.00 0.00 0.00
-3.6: 0.07 0.02 0.00 0.00 0.01
-3.4: 0.03 0.01 0.00 0.00 0.00
-3.2: 0.05 0.02 0.00 0.00 0.01
-3.0: 0.05 0.02 0.00 0.00 0.01
-2.8: 0.05 0.01 0.00 0.00 0.01
-2.6: 0.06 0.01 0.00 0.00 0.01
-2.4: 0.07 0.01 0.00 0.00 0.02
-2.2: 0.08 0.01 0.00 0.01 0.02
-2.0: 0.06 0.00 0.00 0.00 0.01
-1.8: 0.07 0.01 0.00 0.00 0.02
-1.6: 0.09 0.01 0.00 0.01 0.03
-1.4: 0.10 0.01 0.00 0.01 0.03
-1.2: 0.12 0.01 0.00 0.01 0.04
-1.0: 0.11 0.01 0.00 0.01 0.04
-0.8: 0.12 0.00 0.00 0.01 0.05
-0.6: 0.13 0.00 0.00 0.01 0.05
-0.4: 0.08 0.00 0.00 0.01 0.03
-0.2: 0.05 0.00 0.00 0.01 0.02
0.0: 0.10 0.00 0.00 0.01 0.05
0.2: 0.17 0.00 0.00 0.01 0.09
0.4: 0.13 0.00 0.00 0.01 0.07
0.6: 0.16 0.00 0.00 0.02 0.07
0.8: 0.23 0.00 0.00 0.04 0.10
1.0: 0.27 0.00 0.00 0.04 0.14
1.2: 0.33 0.00 0.00 0.05 0.16
1.4: 0.21 0.00 0.00 0.04 0.09
1.6: 0.17 0.00 0.00 0.03 0.08
1.8: 0.20 0.01 0.00 0.04 0.08
2.0: 0.26 0.01 0.00 0.07 0.10
2.2: 0.37 0.01 0.00 0.09 0.17
2.4: 0.28 0.01 0.00 0.07 0.13
2.6: 0.30 0.01 0.00 0.09 0.12
2.8: 0.33 0.01 0.00 0.11 0.12
3.0: 0.35 0.01 0.00 0.12 0.11
3.2: 0.29 0.01 0.00 0.09 0.07
3.4: 0.30 0.01 0.01 0.06 0.06
3.6: 0.33 0.02 0.01 0.04 0.06
3.8: 0.38 0.02 0.01 0.05 0.06
4.0: 0.32 0.02 0.01 0.05 0.05
4.2: 0.34 0.02 0.01 0.04 0.05
4.4: 0.32 0.02 0.01 0.03 0.04
4.6: 0.31 0.02 0.01 0.03 0.03
4.8: 0.30 0.02 0.01 0.03 0.03
5.0: 0.28 0.02 0.01 0.04 0.03
5.2: 0.30 0.02 0.01 0.05 0.03
5.4: 0.32 0.03 0.01 0.05 0.03
5.6: 0.34 0.03 0.01 0.05 0.04
5.8: 0.38 0.03 0.01 0.05 0.04
6.0: 0.32 0.03 0.01 0.04 0.03
6.2: 0.27 0.02 0.01 0.02 0.02
6.4: 0.24 0.02 0.01 0.02 0.02
6.6: 0.23 0.02 0.01 0.01 0.02
6.8: 0.25 0.02 0.01 0.01 0.02
7.0: 0.25 0.02 0.01 0.01 0.02
7.2: 0.26 0.02 0.01 0.02 0.02
7.4: 0.26 0.02 0.01 0.01 0.02

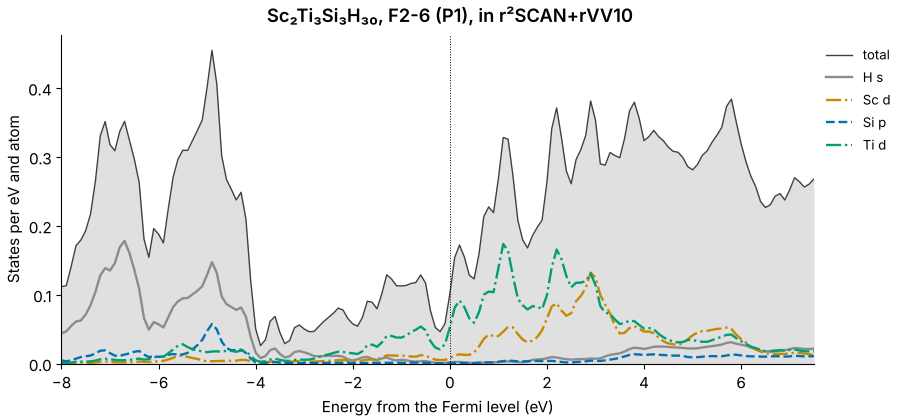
Density of states of F2-6, smeared by 0.1 eV. It is a metal. No bands along a path were calculated for this cell of 38 atoms.

F2-8, an ordering of polymorph F2, has 38 atoms in the cell that was calculated.
Its relaxation, from the learned potential's structure, with the volume in Å³/atom, the pressure in GPa, the largest force in eV/Å and the energy in meV/atom above the last step's:
10.218 +0.29 0.251 +0.06
10.025 +0.63 0.248 +0.18
10.133 -0.03 0.086 -0.83
10.070 -0.11 0.043 -0.95
10.039 -0.17 0.066 -0.98
10.008 -0.22 0.057 -1.03
9.980 -0.19 0.129 -1.08
9.955 -0.11 0.141 -1.11
9.950 -0.17 0.077 -1.15
9.953 -0.12 0.181 -1.15
9.924 -0.15 0.026 -1.18
9.924 -0.13 0.122 +0.32
9.738 +0.23 0.121 +0.51
9.958 -0.13 0.044 +0.08
9.957 -0.15 0.049 +0.03
9.938 -0.14 0.029 0.00
Relaxed:
P1; a 4.485, b 5.546, c 16.700, α 88.5, β 83.7, γ 66.2
Sc 0.462 0.707 0.460
Sc 0.197 0.292 0.393
Ti 0.014 0.509 0.574
Ti 0.925 0.880 0.340
Ti 0.735 0.112 0.519
Si 0.744 0.334 0.075
Si 0.419 0.958 0.259
Si 0.534 0.404 0.652
H 0.934 0.568 0.814
H 0.396 0.071 0.177
H 0.296 0.603 0.365
H 0.400 0.193 0.610
H 0.251 0.758 0.248
H 0.859 0.392 0.488
H 0.810 0.603 0.365
H 0.287 0.955 0.770
H 0.119 0.988 0.759
H 0.479 0.195 0.904
H 0.878 0.446 0.006
H 0.194 0.710 0.943
H 0.556 0.175 0.296
H 0.058 0.004 0.429
H 0.796 0.759 0.248
H 0.276 0.788 0.920
H 0.775 0.449 0.152
H 0.700 0.602 0.667
H 0.035 0.175 0.296
H 0.832 0.513 0.840
H 0.357 0.392 0.488
H 0.594 0.005 0.429
H 0.563 0.281 0.733
H 0.928 0.044 0.076
H 0.916 0.193 0.610
H 0.644 0.083 0.900
H 0.644 0.811 0.552
H 0.100 0.811 0.552
H 0.159 0.602 0.667
H 0.393 0.400 0.068
Sc has 8 H at 1.98–2.06 Å; Ti has 8 H at 1.83–2.04 Å; Si has 4 or 5 H at 1.48–1.72 Å; H–H contacts of 0.74–0.75 Å.
By those neighbours, the Sc polyhedra share edges with one another and form sheets; the Ti polyhedra share edges with one another and form sheets; no two Si share an anion. All the bonds between cations and anions together form isolated groups and sheets.

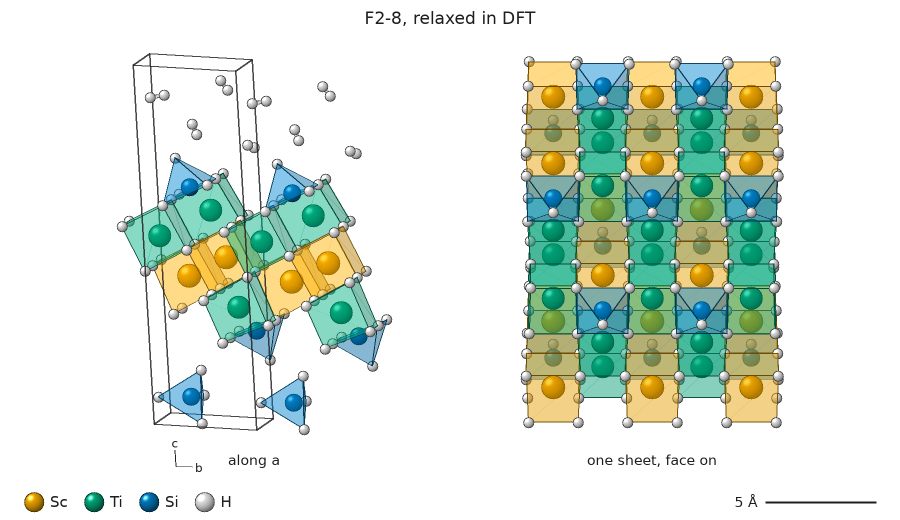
F2-8, relaxed in DFT, seen along a (left) and as one sheet, face on (right), with its conventional cell outlined. Polyhedra are drawn round Sc, Ti and Si.

Volume 9.94 Å³/atom. Energy +6.8 meV/atom above DFT's lowest, where the learned potential had +5.3 above its own lowest of these.
On the final k-mesh, 8×7×2, the largest force is 0.030 eV/Å.
It is a metal, with 0.128 states per eV and atom at the Fermi level, whose weight in the atoms' spheres is 81% Ti d and 13% Sc d.
The relaxation and the bands in r²SCAN+rVV10 took 6346 s on 16 CPU cores (AMD EPYC).
The density of states per eV and atom, smeared by 0.1 eV, against the energy in eV from the Fermi level. An orbital's share counts only what lies in the atoms' spheres. Energies with no states are left out. Columns: total, H s, Si p, Sc d, Ti d.
-8.0: 0.08 0.03 0.00 0.00 0.00
-7.8: 0.12 0.05 0.00 0.00 0.00
-7.6: 0.17 0.06 0.01 0.00 0.00
-7.4: 0.14 0.06 0.01 0.00 0.00
-7.2: 0.25 0.10 0.01 0.00 0.00
-7.0: 0.32 0.12 0.02 0.00 0.01
-6.8: 0.33 0.15 0.01 0.00 0.01
-6.6: 0.39 0.18 0.02 0.00 0.01
-6.4: 0.31 0.15 0.01 0.00 0.01
-6.2: 0.20 0.09 0.01 0.00 0.01
-6.0: 0.18 0.06 0.01 0.00 0.01
-5.8: 0.19 0.06 0.01 0.01 0.01
-5.6: 0.29 0.09 0.01 0.01 0.02
-5.4: 0.30 0.09 0.01 0.01 0.03
-5.2: 0.26 0.08 0.01 0.01 0.02
-5.0: 0.34 0.11 0.03 0.01 0.01
-4.8: 0.48 0.15 0.06 0.01 0.02
-4.6: 0.38 0.12 0.04 0.01 0.02
-4.4: 0.22 0.07 0.02 0.00 0.02
-4.2: 0.17 0.05 0.02 0.00 0.01
-4.0: 0.10 0.03 0.01 0.00 0.01
-3.8: 0.10 0.03 0.00 0.00 0.01
-3.6: 0.06 0.02 0.00 0.00 0.01
-3.4: 0.06 0.02 0.00 0.00 0.01
-3.2: 0.07 0.02 0.00 0.00 0.01
-3.0: 0.06 0.02 0.00 0.00 0.01
-2.8: 0.04 0.01 0.00 0.00 0.01
-2.6: 0.05 0.01 0.00 0.00 0.01
-2.4: 0.08 0.01 0.00 0.00 0.02
-2.2: 0.07 0.01 0.00 0.00 0.02
-2.0: 0.06 0.01 0.00 0.00 0.01
-1.8: 0.06 0.01 0.00 0.00 0.02
-1.6: 0.09 0.01 0.00 0.01 0.03
-1.4: 0.13 0.01 0.00 0.01 0.04
-1.2: 0.11 0.01 0.00 0.01 0.04
-1.0: 0.10 0.01 0.00 0.01 0.03
-0.8: 0.11 0.00 0.00 0.01 0.04
-0.6: 0.08 0.00 0.00 0.01 0.03
-0.4: 0.08 0.00 0.00 0.01 0.03
-0.2: 0.09 0.00 0.00 0.01 0.04
0.0: 0.12 0.00 0.00 0.01 0.06
0.2: 0.18 0.00 0.00 0.01 0.10
0.4: 0.15 0.00 0.00 0.01 0.09
0.6: 0.19 0.00 0.00 0.02 0.10
0.8: 0.21 0.00 0.00 0.03 0.11
1.0: 0.19 0.00 0.00 0.03 0.10
1.2: 0.17 0.00 0.00 0.03 0.08
1.4: 0.20 0.00 0.00 0.04 0.09
1.6: 0.27 0.00 0.00 0.05 0.13
1.8: 0.31 0.01 0.00 0.07 0.13
2.0: 0.25 0.01 0.00 0.06 0.10
2.2: 0.30 0.01 0.00 0.07 0.14
2.4: 0.26 0.01 0.00 0.06 0.11
2.6: 0.27 0.01 0.00 0.08 0.10
2.8: 0.21 0.01 0.00 0.06 0.08
3.0: 0.30 0.01 0.00 0.09 0.12
3.2: 0.33 0.01 0.00 0.10 0.11
3.4: 0.34 0.01 0.01 0.09 0.09
3.6: 0.37 0.02 0.01 0.07 0.08
3.8: 0.35 0.02 0.01 0.05 0.07
4.0: 0.32 0.02 0.01 0.05 0.05
4.2: 0.29 0.02 0.01 0.04 0.03
4.4: 0.28 0.02 0.01 0.04 0.03
4.6: 0.33 0.02 0.01 0.04 0.03
4.8: 0.33 0.02 0.01 0.04 0.03
5.0: 0.31 0.02 0.01 0.04 0.03
5.2: 0.28 0.02 0.01 0.04 0.03
5.4: 0.32 0.02 0.01 0.05 0.03
5.6: 0.32 0.02 0.01 0.04 0.03
5.8: 0.35 0.03 0.01 0.05 0.03
6.0: 0.35 0.03 0.01 0.05 0.03
6.2: 0.30 0.03 0.01 0.04 0.03
6.4: 0.25 0.02 0.01 0.02 0.02
6.6: 0.23 0.02 0.01 0.02 0.02
6.8: 0.24 0.02 0.01 0.02 0.02
7.0: 0.27 0.02 0.01 0.02 0.02
7.2: 0.27 0.02 0.01 0.02 0.02
7.4: 0.25 0.02 0.01 0.01 0.02
7.6: 0.27 0.02 0.01 0.01 0.02

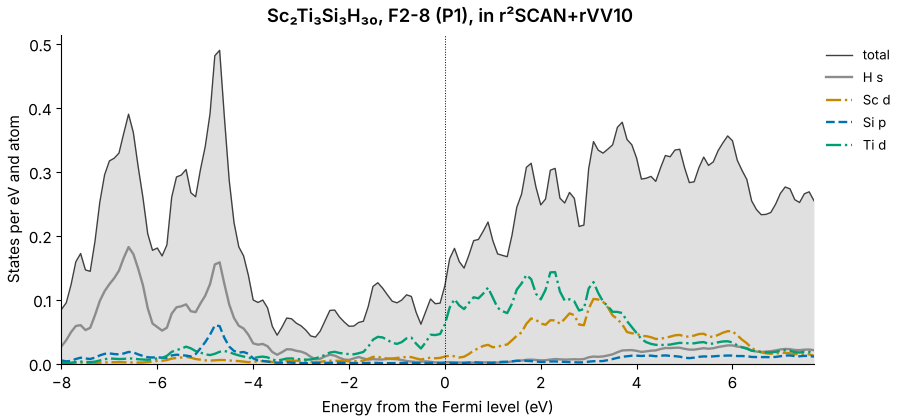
Density of states of F2-8, smeared by 0.1 eV. It is a metal. No bands along a path were calculated for this cell of 38 atoms.
